# The electronic properties of each polymorph of LiAgH2O2

The nominal charges in LiAgH2O2 are Li +1, Ag +1, H +1 and O -2. A search with a learned interatomic potential found its low states, of which a few were chosen to stand for the rest. The states were relaxed in DFT (VASP 6.6.1, r²SCAN+rVV10, PAW, a cutoff of 600 eV, no spin-orbit coupling and no U), keeping their symmetry. They were picked by the potential's energies, as the lowest states of the close polymorphs and of some unlike ones, with samples of the orderings, so some low states are left out. The relaxations used a coarser k-mesh than the final energies and bands. A structure is given by its space group, its conventional cell in Å and degrees, and one atom of each site, with its Wyckoff position and fractional coordinates. Wave vectors and meshes refer to the primitive cell that was calculated, which isn't always the one printed. An atom's neighbours are those within 1.2 times the distance of its nearest, with each distance scaled by the two atoms' covalent radii, and any within the sum of those radii.

The states, with their space group (at a looser tolerance than in the listed structures), their energy in meV per atom above the lowest in DFT and in the learned potential, their volume in Å³/atom, and their r²SCAN+rVV10 gap in eV:
S2 (an ordered state), P21/c: 0.0, +0.8, 9.22, 1.99 (3.98 in the hybrid)
S10 (an ordered state), P-1: +1.2, +2.5, 9.22, 1.98 (3.97 in the hybrid)
S3 (an ordered state), P21/c: +4.5, +1.1, 9.53, 2.07 (4.09 in the hybrid)
S1 (an ordered state), P-1: +4.8, 0.0, 9.62, 1.90 (3.96 in the hybrid)
S33 (an ordered state), P1: +5.4, +5.5, 9.29, 2.02 (4.01 in the hybrid)
F1-4 (one ordering of polymorph S1), P-1: +6.1, +1.8, 9.56, 1.86 (3.84 in the hybrid)
F1-2 (an ordering of polymorph S1), P-1: +6.1, +1.8, 9.53, 1.86 (3.84 in the hybrid)
F1-5 (an ordering of polymorph S1), P-1: +6.1, +1.8, 9.56, 1.86 (3.84 in the hybrid)
F1-1 (one ordering of polymorph S1), P-1: +6.1, +1.8, 9.56, 1.86 (3.84 in the hybrid)
S19 (an ordered state), P21/c: +7.7, +4.1, 9.49, 1.84 (3.80 in the hybrid)
S24 (an ordered state), P-1: +8.3, +4.7, 9.47, 1.82 (3.79 in the hybrid)
F1-7 (an ordered state), P1: +8.4, +4.8, 9.51, 1.94 (3.91 in the hybrid)
F2-1 (one ordering of polymorph F2), P1: +8.7, +2.4, 9.83, 1.94 (3.92 in the hybrid)
F1-81 (an ordering of polymorph S1), P1: +9.1, +13.0, 9.62, 1.86 (3.83 in the hybrid), not fully relaxed
F2-2 (an ordering of polymorph F2), P1: +9.2, +3.0, 9.78, 1.92 (3.90 in the hybrid)
S189 (an ordered state), P1: +12.4, +11.2, 9.39, 2.06 (4.06 in the hybrid)
F1-40 (an ordered state, assigned to no polymorph), P1: +15.1, +11.0, 9.59, 1.93 (3.91 in the hybrid)
S358 (an ordered state), Cc: +19.9, +15.5, 9.52, 2.06 (4.07 in the hybrid)
F1-39 (an ordering of polymorph S1), P1: +21.2, +8.9, 9.40, 2.00 (4.00 in the hybrid)
S420 (an ordered state), P-1: +22.1, +17.2, 9.49, 2.04 (4.15 in the hybrid)
S469 (an ordered state), P212121: +27.4, +18.9, 9.84, 1.94 (4.07 in the hybrid)
S650 (an ordered state), P2/c: +35.7, +25.0, 9.78, 1.98 (4.11 in the hybrid)
F1-SQS (a special quasirandom structure of polymorph S1), P1: +85.0, +85.2, 9.55, 1.36 (3.25 in the hybrid)
The hybrid's share of exact exchange is 1/ε∞. For F1-5, F1-1, F1-4, F1-2, F2-1, F2-2, S33, F1-40, S358, F1-SQS, S3, S19, S24, S10, F1-39, F1-81 and F1-7 it was taken from another low structure's ε∞. Any other ordering takes its framework's.

The polymorphs in DFT, with the static energy of the lowest state calculated for each, in meV per atom above the lowest of all and then against the competing mixture:
S2: 0.0, -18.2
S10: +1.2, -17.0
S3: +4.5, -13.7
S1: +4.8, -13.4
S33: +5.4, -12.8
S19: +7.7, -10.5
S24: +8.3, -9.9
F1-7: +8.4, -9.8
F2: +8.7, -9.5
S189: +12.4, -5.8
S358: +19.9, +1.7
S420: +22.1, +3.9
S469: +27.4, +9.1
S650: +35.7, +17.5
In static DFT LiAgH2O2 lies 18.2 meV/atom below Ag2O, LiH3O2 and LiOH, which are DFT's lowest mixture of the solids that the potential put in a mixture at any temperature. With the potential's free energies shifted by DFT, the lowest polymorph with DFT and its free energy above the products in meV per atom are S2 at -16.2 at 100 K, S2 at -12.0 at 300 K, S2 at -8.2 at 450 K, S2 at +15.0 at 600 K and S1 at +68.3 at 900 K. On that basis, at 100, 300 and 450 K LiAgH2O2 would not split into Ag3O, LiH3O2, LiOH and O2 gas; at 600 K it is unstable, and would split into Ag3O, LiOH, H2O gas and O2 gas; at 900 K it is unstable, and would split into Ag, LiOH, H2O gas and O2 gas.

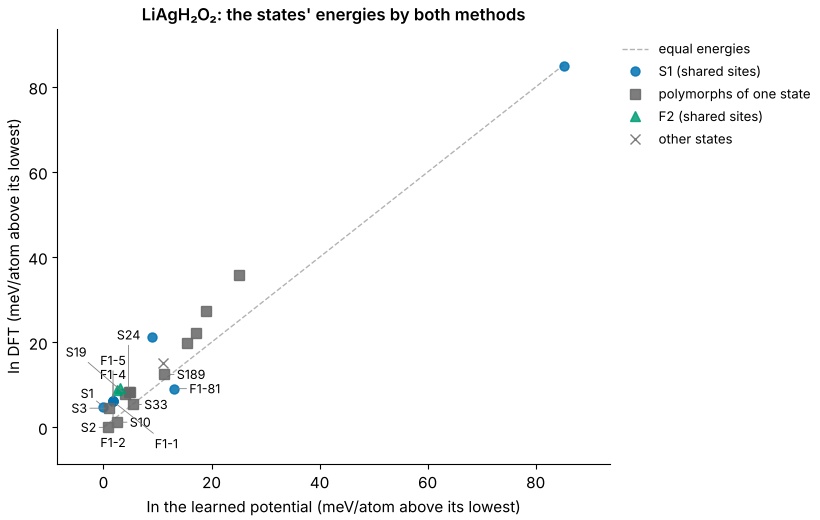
The static energies of the 23 states calculated in r²SCAN+rVV10 against the learned potential's, by polymorph. DFT puts S2 lowest, and the potential's lowest of these, S1, 4.8 meV/atom above it. After a common shift the two differ by 3.6 meV/atom, as a root mean square.

## Each polymorph's properties

Each polymorph has its own properties, averaged over its own orderings and no others. An ordering's share is the potential's, for all the orderings that it stands for, times the Boltzmann factor of what DFT changes in the energy of its cell. Where one ordering's DFT energy is rough, its polymorph keeps the potential's shares, and DFT moves no weight. An error of 1 meV per atom in a large cell is several kT, so DFT's shares can fall on one ordering by chance, and the average under the potential's own shares follows in brackets. The spread is that over the orderings. The polymorphs' properties are for static structures, with no thermal expansion and no shift of the gap by vibrations.

Polymorph S2, which is taken as one ordered structure:
volume: 9.22 Å³/atom
r²SCAN+rVV10 gap: 1.994 eV
r²SCAN+rVV10 direct gap: 2.287 eV
gap in the hybrid: 3.984 eV
mean inverse hole mass: 0.62 per electron mass
mean inverse electron mass: 1.56 per electron mass
framework's ε∞: 4.01

Polymorph S10, which is taken as one ordered structure:
volume: 9.22 Å³/atom
r²SCAN+rVV10 gap: 1.977 eV
r²SCAN+rVV10 direct gap: 2.253 eV
gap in the hybrid: 3.966 eV
mean inverse hole mass: 1.22 per electron mass
mean inverse electron mass: 1.52 per electron mass

Polymorph S3, which is taken as one ordered structure:
volume: 9.53 Å³/atom
r²SCAN+rVV10 gap: 2.075 eV
r²SCAN+rVV10 direct gap: 2.391 eV
gap in the hybrid: 4.090 eV
mean inverse hole mass: 1.08 per electron mass
mean inverse electron mass: 1.57 per electron mass

Polymorph S1 at 100 K, from its state S1 alone, its lowest in free energy:
volume: 9.62 Å³/atom
r²SCAN+rVV10 gap: 1.898 eV
r²SCAN+rVV10 direct gap: 2.302 eV
gap in the hybrid: 3.957 eV
mean inverse hole mass: 0.94 per electron mass
mean inverse electron mass: 1.58 per electron mass
framework's ε∞: 3.86

Polymorph S1 at 200 K, from its state S1 alone, its lowest in free energy:
volume: 9.62 Å³/atom
r²SCAN+rVV10 gap: 1.898 eV
r²SCAN+rVV10 direct gap: 2.302 eV
gap in the hybrid: 3.957 eV
mean inverse hole mass: 0.94 per electron mass
mean inverse electron mass: 1.58 per electron mass
framework's ε∞: 3.86

Polymorph S1 at 300 K: F1-81 46%, F1-4 44%, F1-1 11%. That is 2.4 effective orderings, and DFT moved 46% of the weight.
volume: 9.59 Å³/atom, spread 0.03 (9.56)
r²SCAN+rVV10 gap: 1.859 eV, spread 0.004 (1.863)
r²SCAN+rVV10 direct gap: 2.129 eV, spread 0.016 (2.114)
gap in the hybrid: 3.833 eV, spread 0.005 (3.837)
mean inverse hole mass: 0.91 per electron mass, spread 0.08 (0.99)
mean inverse electron mass: 1.54 per electron mass, spread 0.01 (1.55)

Polymorph S1 at 450 K: F1-81 66%, F1-4 28%, F1-1 6.7%. That is 1.9 effective orderings, and DFT moved 66% of the weight.
volume: 9.60 Å³/atom, spread 0.03 (9.56)
r²SCAN+rVV10 gap: 1.858 eV, spread 0.004 (1.865)
r²SCAN+rVV10 direct gap: 2.135 eV, spread 0.015 (2.112)
gap in the hybrid: 3.831 eV, spread 0.005 (3.840)
mean inverse hole mass: 0.88 per electron mass, spread 0.08 (0.99)
mean inverse electron mass: 1.54 per electron mass, spread 0.01 (1.55)

Polymorph S1 at 600 K: F1-81 75%, F1-4 20%, F1-1 4.7%. That is 1.6 effective orderings, and DFT moved 74% of the weight.
volume: 9.60 Å³/atom, spread 0.03 (9.55)
r²SCAN+rVV10 gap: 1.857 eV, spread 0.003 (1.872)
r²SCAN+rVV10 direct gap: 2.138 eV, spread 0.014 (2.107)
gap in the hybrid: 3.830 eV, spread 0.004 (3.848)
mean inverse hole mass: 0.87 per electron mass, spread 0.07 (0.99)
mean inverse electron mass: 1.53 per electron mass, spread 0.01 (1.54)

Polymorph S1 at 750 K: F1-81 81%, F1-4 16%, F1-1 3.6%. That is 1.5 effective orderings, and DFT moved 77% of the weight.
volume: 9.61 Å³/atom, spread 0.02 (9.54)
r²SCAN+rVV10 gap: 1.857 eV, spread 0.004 (1.882)
r²SCAN+rVV10 direct gap: 2.140 eV, spread 0.013 (2.100)
gap in the hybrid: 3.829 eV, spread 0.005 (3.859)
mean inverse hole mass: 0.86 per electron mass, spread 0.06 (0.99)
mean inverse electron mass: 1.53 per electron mass, spread 0.01 (1.54)

Polymorph S1 at 900 K: F1-81 84%, F1-4 13%, F1-1 2.9%. That is 1.4 effective orderings, and DFT moved 76% of the weight.
volume: 9.61 Å³/atom, spread 0.02 (9.53)
r²SCAN+rVV10 gap: 1.856 eV, spread 0.006 (1.892)
r²SCAN+rVV10 direct gap: 2.141 eV, spread 0.013 (2.093)
gap in the hybrid: 3.829 eV, spread 0.007 (3.870)
mean inverse hole mass: 0.85 per electron mass, spread 0.06 (0.99)
mean inverse electron mass: 1.53 per electron mass, spread 0.01 (1.53)

Polymorph S1 at 1050 K: F1-81 86%, F1-4 11%, F1-1 2.4%. That is 1.3 effective orderings, and DFT moved 72% of the weight.
volume: 9.61 Å³/atom, spread 0.02 (9.53)
r²SCAN+rVV10 gap: 1.856 eV, spread 0.008 (1.899)
r²SCAN+rVV10 direct gap: 2.141 eV, spread 0.013 (2.089)
gap in the hybrid: 3.829 eV, spread 0.009 (3.878)
mean inverse hole mass: 0.85 per electron mass, spread 0.06 (0.98)
mean inverse electron mass: 1.53 per electron mass, spread 0.01 (1.53)

Polymorph S1 at 1200 K: F1-81 88%, F1-4 10%, F1-1 2.0%. That is 1.3 effective orderings, and DFT moved 67% of the weight.
volume: 9.61 Å³/atom, spread 0.02 (9.53)
r²SCAN+rVV10 gap: 1.857 eV, spread 0.010 (1.903)
r²SCAN+rVV10 direct gap: 2.142 eV, spread 0.014 (2.088)
gap in the hybrid: 3.829 eV, spread 0.012 (3.883)
mean inverse hole mass: 0.85 per electron mass, spread 0.05 (0.98)
mean inverse electron mass: 1.53 per electron mass, spread 0.01 (1.53)

Polymorph S1 at 1500 K: F1-81 90%, F1-4 7.7%, F1-1 1.6%. That is 1.2 effective orderings, and DFT moved 56% of the weight.
volume: 9.61 Å³/atom, spread 0.03 (9.53)
r²SCAN+rVV10 gap: 1.857 eV, spread 0.014 (1.905)
r²SCAN+rVV10 direct gap: 2.142 eV, spread 0.016 (2.089)
gap in the hybrid: 3.830 eV, spread 0.017 (3.885)
mean inverse hole mass: 0.84 per electron mass, spread 0.05 (0.96)
mean inverse electron mass: 1.53 per electron mass, spread 0.01 (1.52)

Polymorph S1 at 1800 K: F1-81 91%, F1-4 6.5%, F1-39 1.5%, F1-1 1.3%. That is 1.2 effective orderings, and DFT moved 47% of the weight.
volume: 9.61 Å³/atom, spread 0.03 (9.54)
r²SCAN+rVV10 gap: 1.858 eV, spread 0.018 (1.903)
r²SCAN+rVV10 direct gap: 2.141 eV, spread 0.019 (2.093)
gap in the hybrid: 3.831 eV, spread 0.021 (3.883)
mean inverse hole mass: 0.84 per electron mass, spread 0.05 (0.94)
mean inverse electron mass: 1.53 per electron mass, spread 0.01 (1.52)

Polymorph S33, which is taken as one ordered structure:
volume: 9.29 Å³/atom
r²SCAN+rVV10 gap: 2.023 eV
r²SCAN+rVV10 direct gap: 2.279 eV
gap in the hybrid: 4.013 eV
mean inverse hole mass: 0.50 per electron mass
mean inverse electron mass: 1.54 per electron mass

Polymorph S19, which is taken as one ordered structure:
volume: 9.49 Å³/atom
r²SCAN+rVV10 gap: 1.837 eV
r²SCAN+rVV10 direct gap: 1.838 eV
gap in the hybrid: 3.803 eV
mean inverse hole mass: 1.11 per electron mass
mean inverse electron mass: 1.53 per electron mass

Polymorph S24, which is taken as one ordered structure:
volume: 9.47 Å³/atom
r²SCAN+rVV10 gap: 1.823 eV
r²SCAN+rVV10 direct gap: 2.151 eV
gap in the hybrid: 3.789 eV
mean inverse hole mass: 1.10 per electron mass
mean inverse electron mass: 1.51 per electron mass

Polymorph F1-7, which is taken as one ordered structure:
volume: 9.51 Å³/atom
r²SCAN+rVV10 gap: 1.940 eV
r²SCAN+rVV10 direct gap: 2.129 eV
gap in the hybrid: 3.908 eV
mean inverse hole mass: 0.67 per electron mass
mean inverse electron mass: 1.47 per electron mass

Polymorph F2 at 100 K: F2-1 95%, F2-2 4.7%. That is 1.1 effective orderings, and DFT moved 1.3% of the weight.
volume: 9.83 Å³/atom, spread 0.01 (9.83)
r²SCAN+rVV10 gap: 1.940 eV, spread 0.004 (1.941)
r²SCAN+rVV10 direct gap: 2.138 eV, spread 0.001 (2.138)
gap in the hybrid: 3.915 eV, spread 0.004 (3.916)
mean inverse hole mass: 0.54 per electron mass, spread 0.00 (0.54)
mean inverse electron mass: 1.56 per electron mass, spread 0.00 (1.56)

Polymorph F2 at 200 K: F2-1 82%, F2-2 18%. That is 1.4 effective orderings, and DFT moved 2.4% of the weight.
volume: 9.82 Å³/atom, spread 0.02 (9.82)
r²SCAN+rVV10 gap: 1.938 eV, spread 0.006 (1.939)
r²SCAN+rVV10 direct gap: 2.139 eV, spread 0.001 (2.139)
gap in the hybrid: 3.913 eV, spread 0.007 (3.913)
mean inverse hole mass: 0.54 per electron mass, spread 0.00 (0.54)
mean inverse electron mass: 1.56 per electron mass, spread 0.00 (1.56)

Polymorph F2 at 300 K: F2-1 73%, F2-2 27%. That is 1.6 effective orderings, and DFT moved 2.1% of the weight.
volume: 9.82 Å³/atom, spread 0.02 (9.82)
r²SCAN+rVV10 gap: 1.937 eV, spread 0.007 (1.937)
r²SCAN+rVV10 direct gap: 2.139 eV, spread 0.001 (2.139)
gap in the hybrid: 3.911 eV, spread 0.008 (3.912)
mean inverse hole mass: 0.54 per electron mass, spread 0.00 (0.54)
mean inverse electron mass: 1.56 per electron mass, spread 0.00 (1.56)

Polymorph F2 at 450 K: F2-1 66%, F2-2 34%. That is 1.8 effective orderings, and DFT moved 1.7% of the weight.
volume: 9.81 Å³/atom, spread 0.03 (9.82)
r²SCAN+rVV10 gap: 1.936 eV, spread 0.008 (1.936)
r²SCAN+rVV10 direct gap: 2.139 eV, spread 0.001 (2.139)
gap in the hybrid: 3.910 eV, spread 0.009 (3.910)
mean inverse hole mass: 0.54 per electron mass, spread 0.00 (0.54)
mean inverse electron mass: 1.56 per electron mass, spread 0.00 (1.56)

Polymorph F2 at 600 K: F2-1 62%, F2-2 38%. That is 1.9 effective orderings, and DFT moved 1.3% of the weight.
volume: 9.81 Å³/atom, spread 0.03 (9.81)
r²SCAN+rVV10 gap: 1.935 eV, spread 0.008 (1.935)
r²SCAN+rVV10 direct gap: 2.139 eV, spread 0.001 (2.139)
gap in the hybrid: 3.909 eV, spread 0.009 (3.910)
mean inverse hole mass: 0.54 per electron mass, spread 0.00 (0.54)
mean inverse electron mass: 1.56 per electron mass, spread 0.00 (1.56)

Polymorph F2 at 750 K: F2-1 60%, F2-2 40%. That is 1.9 effective orderings, and DFT moved 1.1% of the weight.
volume: 9.81 Å³/atom, spread 0.03 (9.81)
r²SCAN+rVV10 gap: 1.935 eV, spread 0.008 (1.935)
r²SCAN+rVV10 direct gap: 2.139 eV, spread 0.001 (2.139)
gap in the hybrid: 3.909 eV, spread 0.009 (3.909)
mean inverse hole mass: 0.54 per electron mass, spread 0.00 (0.54)
mean inverse electron mass: 1.56 per electron mass, spread 0.00 (1.56)

Polymorph F2 at 900 K: F2-1 58%, F2-2 42%. That is 1.9 effective orderings, and DFT moved 0.9% of the weight.
volume: 9.81 Å³/atom, spread 0.03 (9.81)
r²SCAN+rVV10 gap: 1.934 eV, spread 0.008 (1.935)
r²SCAN+rVV10 direct gap: 2.139 eV, spread 0.001 (2.139)
gap in the hybrid: 3.909 eV, spread 0.009 (3.909)
mean inverse hole mass: 0.53 per electron mass, spread 0.00 (0.54)
mean inverse electron mass: 1.56 per electron mass, spread 0.00 (1.56)

Polymorph F2 at 1050 K: F2-1 57%, F2-2 43%. That is 2.0 effective orderings, and DFT moved 0.8% of the weight.
volume: 9.81 Å³/atom, spread 0.03 (9.81)
r²SCAN+rVV10 gap: 1.934 eV, spread 0.008 (1.934)
r²SCAN+rVV10 direct gap: 2.139 eV, spread 0.001 (2.139)
gap in the hybrid: 3.909 eV, spread 0.009 (3.909)
mean inverse hole mass: 0.53 per electron mass, spread 0.00 (0.53)
mean inverse electron mass: 1.56 per electron mass, spread 0.00 (1.56)

Polymorph F2 at 1200 K: F2-1 56%, F2-2 44%. That is 2.0 effective orderings, and DFT moved 0.7% of the weight.
volume: 9.81 Å³/atom, spread 0.03 (9.81)
r²SCAN+rVV10 gap: 1.934 eV, spread 0.008 (1.934)
r²SCAN+rVV10 direct gap: 2.139 eV, spread 0.001 (2.139)
gap in the hybrid: 3.908 eV, spread 0.009 (3.909)
mean inverse hole mass: 0.53 per electron mass, spread 0.00 (0.53)
mean inverse electron mass: 1.56 per electron mass, spread 0.00 (1.56)

Polymorph F2 at 1500 K: F2-1 55%, F2-2 45%. That is 2.0 effective orderings, and DFT moved 0.6% of the weight.
volume: 9.81 Å³/atom, spread 0.03 (9.81)
r²SCAN+rVV10 gap: 1.934 eV, spread 0.008 (1.934)
r²SCAN+rVV10 direct gap: 2.139 eV, spread 0.001 (2.139)
gap in the hybrid: 3.908 eV, spread 0.009 (3.908)
mean inverse hole mass: 0.53 per electron mass, spread 0.00 (0.53)
mean inverse electron mass: 1.56 per electron mass, spread 0.00 (1.56)

Polymorph F2 at 1800 K: F2-1 53%, F2-2 47%. That is 2.0 effective orderings, and DFT moved 0.5% of the weight.
volume: 9.81 Å³/atom, spread 0.03 (9.81)
r²SCAN+rVV10 gap: 1.933 eV, spread 0.008 (1.934)
r²SCAN+rVV10 direct gap: 2.139 eV, spread 0.001 (2.139)
gap in the hybrid: 3.908 eV, spread 0.009 (3.908)
mean inverse hole mass: 0.53 per electron mass, spread 0.00 (0.53)
mean inverse electron mass: 1.56 per electron mass, spread 0.00 (1.56)

Polymorph S189, which is taken as one ordered structure:
volume: 9.39 Å³/atom
r²SCAN+rVV10 gap: 2.056 eV
r²SCAN+rVV10 direct gap: 2.104 eV
gap in the hybrid: 4.061 eV
mean inverse hole mass: 0.92 per electron mass
mean inverse electron mass: 1.56 per electron mass
framework's ε∞: 3.98

Polymorph S358, which is taken as one ordered structure:
volume: 9.52 Å³/atom
r²SCAN+rVV10 gap: 2.062 eV
r²SCAN+rVV10 direct gap: 2.464 eV
gap in the hybrid: 4.068 eV
mean inverse hole mass: 0.97 per electron mass
mean inverse electron mass: 1.62 per electron mass

Polymorph S420, which is taken as one ordered structure:
volume: 9.49 Å³/atom
r²SCAN+rVV10 gap: 2.036 eV
r²SCAN+rVV10 direct gap: 2.036 eV
gap in the hybrid: 4.146 eV
mean inverse hole mass: 1.03 per electron mass
mean inverse electron mass: 1.60 per electron mass
framework's ε∞: 3.81

Polymorph S469, which is taken as one ordered structure:
volume: 9.84 Å³/atom
r²SCAN+rVV10 gap: 1.940 eV
r²SCAN+rVV10 direct gap: 2.692 eV
gap in the hybrid: 4.068 eV
mean inverse hole mass: 0.70 per electron mass
mean inverse electron mass: 1.27 per electron mass
framework's ε∞: 3.69

Polymorph S650, which is taken as one ordered structure:
volume: 9.78 Å³/atom
r²SCAN+rVV10 gap: 1.978 eV
r²SCAN+rVV10 direct gap: 1.978 eV
gap in the hybrid: 4.112 eV
mean inverse hole mass: 0.70 per electron mass
mean inverse electron mass: 1.43 per electron mass
framework's ε∞: 3.72

The average r²SCAN+rVV10 gap of polymorph S1 at 300 K, as each ordering's share times its value:
F1-81: 0.4571 × 1.855 = 0.8480
F1-4: 0.4358 × 1.863 = 0.8117
F1-1: 0.1071 × 1.862 = 0.1994
The sum is 1.8590 over shares of 1.0000, which gives 1.859 eV.

The average r²SCAN+rVV10 gap of polymorph S1 at 900 K, as each ordering's share times its value:
F1-81: 0.8406 × 1.855 = 1.5594
F1-4: 0.1295 × 1.863 = 0.2412
F1-1: 0.0287 × 1.862 = 0.0535
F1-39: 0.0012 × 2.003 = 0.0024
The sum is 1.8564 over shares of 1.0000, which gives 1.856 eV.

The average r²SCAN+rVV10 gap of polymorph F2 at 300 K, as each ordering's share times its value:
F2-1: 0.7314 × 1.941 = 1.4198
F2-2: 0.2686 × 1.925 = 0.5170
The sum is 1.9368 over shares of 1.0000, which gives 1.937 eV.

The average r²SCAN+rVV10 gap of polymorph F2 at 900 K, as each ordering's share times its value:
F2-1: 0.5827 × 1.941 = 1.1311
F2-2: 0.4173 × 1.925 = 0.8033
The sum is 1.9344 over shares of 1.0000, which gives 1.934 eV.

The mean density of states of polymorph S1 at 300 K, per eV and atom, every 0.2 eV from -8 eV, with each ordering's valence top or Fermi level at 0:
0.01 0.05 0.16 0.23 0.20 0.24 0.42 0.50 0.55 0.41 0.28 0.20 0.07 0.03 0.17 0.41 0.71 0.35 0.17 0.69 1.04 1.03 0.97 0.84 0.94 0.95 1.00 0.88 0.68 0.65 0.63 0.71 0.68 0.42 0.23 0.15 0.12 0.17 0.23 0.13 0.02 0.00 0.00 0.00 0.00 0.00 0.00 0.00 0.00 0.01 0.03 0.04 0.04 0.09 0.19 0.25 0.24 0.20 0.10 0.11 0.10 0.09 0.03 0.03 0.09 0.07 0.03 0.05 0.09 0.04 0.09 0.15 0.15 0.13 0.14 0.21 0.14 0.18 0.16 0.18 0.18 0.21 0.25 0.25 0.26 0.24 0.24 0.28 0.27 0.31 0.32 0.28 0.23 0.30 0.26 0.19 0.25 0.28 0.26 0.29 0.32 0.26 0.25 0.29 0.32

The mean density of states of polymorph S1 at 900 K, per eV and atom, every 0.2 eV from -8 eV, with each ordering's valence top or Fermi level at 0:
0.01 0.06 0.17 0.22 0.19 0.23 0.42 0.50 0.56 0.40 0.28 0.20 0.08 0.03 0.18 0.41 0.71 0.35 0.17 0.70 1.05 1.02 0.97 0.84 0.95 0.95 1.00 0.88 0.69 0.63 0.63 0.70 0.67 0.44 0.24 0.15 0.11 0.17 0.23 0.13 0.02 0.00 0.00 0.00 0.00 0.00 0.00 0.00 0.00 0.01 0.03 0.04 0.04 0.09 0.20 0.25 0.24 0.20 0.09 0.11 0.10 0.09 0.04 0.03 0.10 0.06 0.03 0.05 0.09 0.04 0.10 0.16 0.15 0.13 0.15 0.20 0.12 0.18 0.17 0.19 0.18 0.21 0.25 0.24 0.25 0.24 0.27 0.26 0.27 0.30 0.31 0.27 0.25 0.30 0.24 0.21 0.29 0.29 0.25 0.31 0.31 0.26 0.25 0.29 0.33

The mean density of states of polymorph F2 at 300 K, per eV and atom, every 0.2 eV from -8 eV, with each ordering's valence top or Fermi level at 0:
0.00 0.00 0.09 0.21 0.19 0.18 0.34 0.44 0.58 0.53 0.35 0.27 0.13 0.02 0.01 0.22 0.53 0.66 0.24 0.25 1.03 1.01 1.10 1.13 0.88 0.87 0.78 0.88 0.64 0.77 0.78 0.73 0.71 0.63 0.24 0.16 0.19 0.14 0.15 0.19 0.08 0.00 0.00 0.00 0.00 0.00 0.00 0.00 0.00 0.00 0.01 0.03 0.05 0.09 0.14 0.18 0.30 0.26 0.13 0.05 0.12 0.04 0.08 0.02 0.07 0.06 0.13 0.06 0.06 0.08 0.12 0.12 0.15 0.16 0.12 0.18 0.11 0.11 0.20 0.17 0.25 0.21 0.24 0.23 0.27 0.26 0.22 0.31 0.29 0.22 0.23 0.28 0.23 0.25 0.21 0.31 0.30 0.31 0.32 0.27 0.27 0.31 0.36 0.33 0.28 0.27 0.25 0.26 0.33 0.37 0.43

The mean density of states of polymorph F2 at 900 K, per eV and atom, every 0.2 eV from -8 eV, with each ordering's valence top or Fermi level at 0:
0.00 0.00 0.09 0.21 0.19 0.18 0.34 0.44 0.58 0.53 0.35 0.26 0.13 0.02 0.01 0.23 0.54 0.65 0.23 0.27 1.04 1.01 1.10 1.12 0.87 0.87 0.78 0.87 0.64 0.77 0.78 0.72 0.71 0.63 0.23 0.16 0.19 0.14 0.16 0.19 0.08 0.00 0.00 0.00 0.00 0.00 0.00 0.00 0.00 0.00 0.01 0.03 0.05 0.09 0.14 0.19 0.30 0.26 0.13 0.05 0.12 0.04 0.08 0.02 0.07 0.06 0.13 0.06 0.06 0.08 0.12 0.12 0.15 0.16 0.12 0.18 0.11 0.11 0.20 0.17 0.25 0.21 0.24 0.22 0.27 0.27 0.22 0.30 0.29 0.22 0.23 0.28 0.23 0.24 0.22 0.31 0.30 0.31 0.32 0.27 0.27 0.31 0.37 0.34 0.28 0.27 0.25 0.26 0.33 0.37 0.43

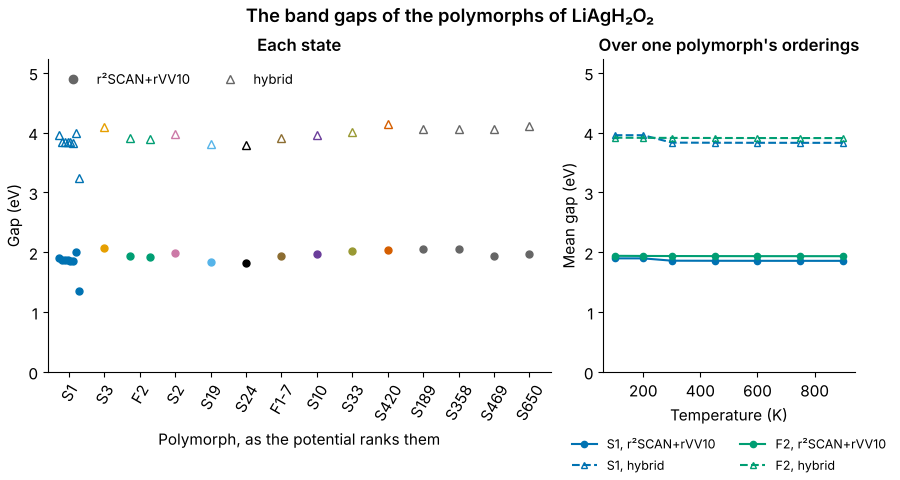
Left, the gaps of each polymorph's states that have DFT, with the hybrid's as triangles; in r²SCAN+rVV10 S1 has 1.36 to 2.00 eV, counting the cell that began quasirandom. Right, each polymorph with shared sites averaged over its own static orderings alone, with their spread shaded. In r²SCAN+rVV10 S1 has 1.86 eV at 300 K and 1.86 at 900 K; F2 has 1.94 eV at 300 K and 1.93 at 900 K.

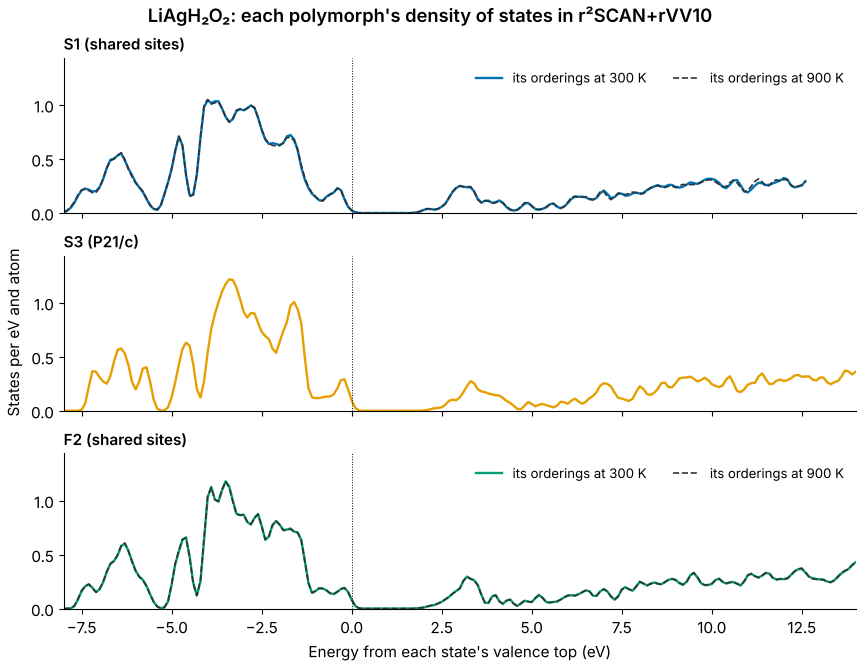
The density of states of S1, S3 and F2, the lowest 3 polymorphs in the potential at 300 K that have DFT. S1 and F2 are each averaged over its own static orderings, as weighted at 300 and 900 K. Each state's valence top is put at 0, and each is smeared by 0.1 eV.
